# The electronic properties of each polymorph of Ca3Sc2P4O16

The nominal charges in Ca3Sc2P4O16 are Ca +2, Sc +3, P +5 and O -2. A search with a learned interatomic potential found its low states, of which a few were chosen to stand for the rest. The states were relaxed in DFT (VASP 6.6.1, r²SCAN+rVV10, PAW, a cutoff of 600 eV, no spin-orbit coupling and no U), keeping their symmetry. They were picked by the potential's energies, as the lowest states of the close polymorphs and of some unlike ones, with samples of the orderings, so some low states are left out. The relaxations used a coarser k-mesh than the final energies and bands. A structure is given by its space group, its conventional cell in Å and degrees, and one atom of each site, with its Wyckoff position and fractional coordinates. Wave vectors and meshes refer to the primitive cell that was calculated, which isn't always the one printed. An atom's neighbours are those within 1.2 times the distance of its nearest, with each distance scaled by the two atoms' covalent radii, and any within the sum of those radii.

The states, with their space group (at a looser tolerance than in the listed structures), their energy in meV per atom above the lowest in DFT and in the learned potential, their volume in Å³/atom, and their r²SCAN+rVV10 gap in eV:
F1-1 (one ordering of polymorph F1), P1: 0.0, 0.0, 12.62, 5.02 (8.67 in the hybrid)
F2-1 (one ordering of polymorph F2), P1: +1.3, +0.5, 12.67, 4.99 (8.67 in the hybrid)
F3-1 (one ordering of polymorph F3), P1: +4.6, +4.4, 12.59, 5.13 (8.80 in the hybrid)
S9 (an ordered state), P1: +5.2, +4.6, 12.79, 5.17 (8.75 in the hybrid)
S19 (an ordered state), P1: +9.5, +8.5, 12.69, 4.41 (8.01 in the hybrid)
S16 (an ordered state), P1: +10.2, +8.0, 12.76, 4.66 (8.29 in the hybrid)
S20 (an ordered state), P1: +10.7, +8.7, 12.96, 5.06 (8.64 in the hybrid)
S23 (an ordered state), P1: +11.3, +9.5, 12.76, 4.57 (8.17 in the hybrid)
S25 (an ordered state), P1: +12.3, +9.7, 13.00, 5.33 (8.76 in the hybrid)
F1-SQS (a special quasirandom structure of polymorph F1), P1: +28.7, +31.0, 12.63, 3.76 (7.26 in the hybrid)
S521 (an ordered state), P1: +36.9, +34.0, 13.51, 4.74 (8.25 in the hybrid)
The hybrid's share of exact exchange is 1/ε∞. For S9, S521, F2-1, F3-1, S20, S25, S16, S23 and S19 it was taken from another low structure's ε∞. Any other ordering takes its framework's.

The polymorphs in DFT, with the static energy of the lowest state calculated for each, in meV per atom above the lowest of all and then against the competing mixture:
F1: 0.0, +32.4
F2: +1.3, +33.6
F3: +4.6, +36.9
S9: +5.2, +37.6
S19: +9.5, +41.9
S16: +10.2, +42.5
S20: +10.7, +43.0
S23: +11.3, +43.6
S25: +12.3, +44.7
S521: +36.9, +69.2
In static DFT Ca3Sc2P4O16 lies 32.4 meV/atom above ScPO4 and Ca3P2O8, which are DFT's lowest mixture of the solids that the potential put in a mixture at any temperature. With the potential's free energies shifted by DFT, the lowest polymorph with DFT and its free energy above the products in meV per atom are F1 at +31.8 at 100 K, F1 at +31.2 at 300 K, F1 at +30.8 at 450 K, F3 at +29.4 at 600 K and F3 at +25.8 at 900 K. On that basis, at 100, 300, 450, 600 and 900 K Ca3Sc2P4O16 is unstable, and would split into Ca3P2O8 and ScPO4.

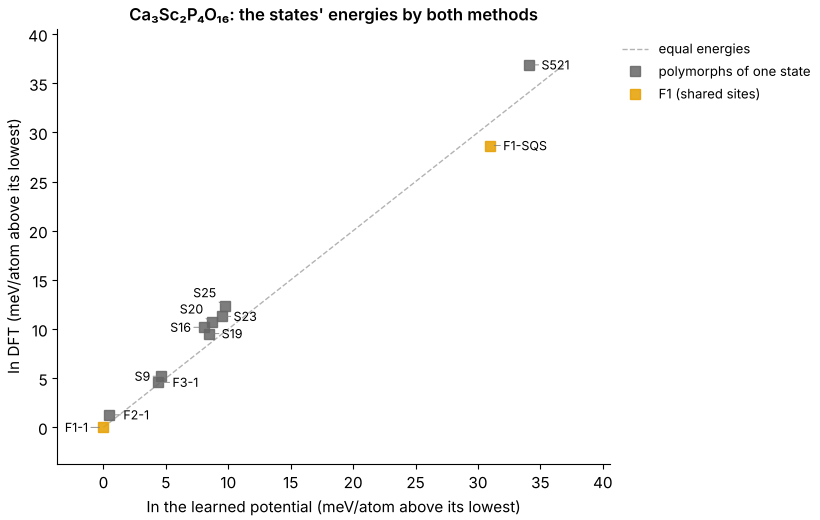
The static energies of the 11 states relaxed in r²SCAN+rVV10 against the learned potential's, by polymorph. Both put F1-1 lowest. After a common shift the two differ by 1.4 meV/atom, as a root mean square.

## Each polymorph's properties

The polymorphs' properties are for static structures, with no thermal expansion and no shift of the gap by vibrations.

Polymorph F1, from its one ordering with a weight in DFT, F1-1:
volume: 12.62 Å³/atom
r²SCAN+rVV10 gap: 5.023 eV
r²SCAN+rVV10 direct gap: 5.027 eV
gap in the hybrid: 8.671 eV
mean inverse hole mass: 0.06 per electron mass
mean inverse electron mass: 0.04 per electron mass
framework's ε∞: 2.91

Polymorph F2, from its one ordering with a weight in DFT, F2-1:
volume: 12.67 Å³/atom
r²SCAN+rVV10 gap: 4.995 eV
r²SCAN+rVV10 direct gap: 5.050 eV
gap in the hybrid: 8.670 eV
mean inverse hole mass: 0.19 per electron mass
mean inverse electron mass: 0.05 per electron mass

Polymorph F3, from its one ordering with a weight in DFT, F3-1:
volume: 12.59 Å³/atom
r²SCAN+rVV10 gap: 5.128 eV
r²SCAN+rVV10 direct gap: 5.208 eV
gap in the hybrid: 8.800 eV
mean inverse hole mass: 0.37 per electron mass
mean inverse electron mass: 0.18 per electron mass

Polymorph S9, which is taken as one ordered structure:
volume: 12.79 Å³/atom
r²SCAN+rVV10 gap: 5.173 eV
r²SCAN+rVV10 direct gap: 5.193 eV
gap in the hybrid: 8.748 eV
mean inverse hole mass: 0.15 per electron mass
mean inverse electron mass: 0.20 per electron mass

Polymorph S19, which is taken as one ordered structure:
volume: 12.69 Å³/atom
r²SCAN+rVV10 gap: 4.414 eV
r²SCAN+rVV10 direct gap: 4.460 eV
gap in the hybrid: 8.014 eV
mean inverse hole mass: 0.17 per electron mass
mean inverse electron mass: 0.09 per electron mass

Polymorph S16, which is taken as one ordered structure:
volume: 12.76 Å³/atom
r²SCAN+rVV10 gap: 4.655 eV
r²SCAN+rVV10 direct gap: 4.676 eV
gap in the hybrid: 8.286 eV
mean inverse hole mass: 0.22 per electron mass
mean inverse electron mass: 0.06 per electron mass

Polymorph S20, which is taken as one ordered structure:
volume: 12.96 Å³/atom
r²SCAN+rVV10 gap: 5.064 eV
r²SCAN+rVV10 direct gap: 5.064 eV
gap in the hybrid: 8.644 eV
mean inverse hole mass: 0.34 per electron mass
mean inverse electron mass: 0.05 per electron mass

Polymorph S23, which is taken as one ordered structure:
volume: 12.76 Å³/atom
r²SCAN+rVV10 gap: 4.569 eV
r²SCAN+rVV10 direct gap: 4.581 eV
gap in the hybrid: 8.175 eV
mean inverse hole mass: 0.23 per electron mass
mean inverse electron mass: 0.06 per electron mass

Polymorph S25, which is taken as one ordered structure:
volume: 13.00 Å³/atom
r²SCAN+rVV10 gap: 5.326 eV
r²SCAN+rVV10 direct gap: 5.339 eV
gap in the hybrid: 8.758 eV
mean inverse hole mass: 0.32 per electron mass
mean inverse electron mass: 0.07 per electron mass

Polymorph S521, which is taken as one ordered structure:
volume: 13.51 Å³/atom
r²SCAN+rVV10 gap: 4.741 eV
r²SCAN+rVV10 direct gap: 4.773 eV
gap in the hybrid: 8.247 eV
mean inverse hole mass: 0.30 per electron mass
mean inverse electron mass: 0.22 per electron mass

The mean density of states of polymorph F2 at 300 K, per eV and atom, every 0.2 eV from -8 eV, with each ordering's valence top or Fermi level at 0:
0.11 0.26 0.34 0.47 0.34 0.06 0.00 0.00 0.00 0.00 0.09 0.25 0.62 0.73 0.83 0.76 0.63 0.59 0.29 0.01 0.00 0.01 0.18 0.46 0.71 0.89 0.87 0.87 0.89 0.81 0.76 0.77 0.63 0.38 0.49 0.68 0.83 0.95 0.78 0.56 0.27 0.01 0.00 0.00 0.00 0.00 0.00 0.00 0.00 0.00 0.00 0.00 0.00 0.00 0.00 0.00 0.00 0.00 0.00 0.00 0.00 0.00 0.00 0.00 0.01 0.18 0.48 0.62 0.46 0.53 0.12 0.02 0.15 0.19 0.22 0.23 0.44 0.57 0.67 0.65 0.68 0.68 0.65 0.61 0.58 0.60 0.50 0.43 0.33

The mean density of states of polymorph F2 at 900 K, per eV and atom, every 0.2 eV from -8 eV, with each ordering's valence top or Fermi level at 0:
0.11 0.26 0.34 0.47 0.34 0.06 0.00 0.00 0.00 0.00 0.09 0.25 0.62 0.73 0.83 0.76 0.63 0.59 0.29 0.01 0.00 0.01 0.18 0.46 0.71 0.89 0.87 0.87 0.89 0.81 0.76 0.77 0.63 0.38 0.49 0.68 0.83 0.95 0.78 0.56 0.27 0.01 0.00 0.00 0.00 0.00 0.00 0.00 0.00 0.00 0.00 0.00 0.00 0.00 0.00 0.00 0.00 0.00 0.00 0.00 0.00 0.00 0.00 0.00 0.01 0.18 0.48 0.62 0.46 0.53 0.12 0.02 0.15 0.19 0.22 0.23 0.44 0.57 0.67 0.65 0.68 0.68 0.65 0.61 0.58 0.60 0.50 0.43 0.33

The mean density of states of polymorph F1 at 300 K, per eV and atom, every 0.2 eV from -8 eV, with each ordering's valence top or Fermi level at 0:
0.01 0.15 0.40 0.56 0.38 0.09 0.00 0.00 0.00 0.00 0.00 0.09 0.44 0.76 0.93 0.90 0.74 0.59 0.30 0.04 0.00 0.00 0.02 0.28 0.70 0.83 0.93 0.89 0.88 0.84 0.81 0.90 0.70 0.23 0.37 0.70 0.89 1.00 0.91 0.51 0.38 0.03 0.00 0.00 0.00 0.00 0.00 0.00 0.00 0.00 0.00 0.00 0.00 0.00 0.00 0.00 0.00 0.00 0.00 0.00 0.00 0.00 0.00 0.00 0.01 0.17 0.32 0.59 0.59 0.54 0.18 0.01 0.07 0.21 0.22 0.22 0.28 0.41 0.61 0.71 0.68 0.64 0.63 0.65 0.59 0.56 0.56 0.47 0.42 0.32

The mean density of states of polymorph F1 at 900 K, per eV and atom, every 0.2 eV from -8 eV, with each ordering's valence top or Fermi level at 0:
0.01 0.15 0.40 0.56 0.38 0.09 0.00 0.00 0.00 0.00 0.00 0.09 0.44 0.76 0.93 0.90 0.74 0.59 0.30 0.04 0.00 0.00 0.02 0.28 0.70 0.83 0.93 0.89 0.88 0.84 0.81 0.90 0.70 0.23 0.37 0.70 0.89 1.00 0.91 0.51 0.38 0.03 0.00 0.00 0.00 0.00 0.00 0.00 0.00 0.00 0.00 0.00 0.00 0.00 0.00 0.00 0.00 0.00 0.00 0.00 0.00 0.00 0.00 0.00 0.01 0.17 0.32 0.59 0.59 0.54 0.18 0.01 0.07 0.21 0.22 0.22 0.28 0.41 0.61 0.71 0.68 0.64 0.63 0.65 0.59 0.56 0.56 0.47 0.42 0.32

The mean density of states of polymorph F3 at 300 K, per eV and atom, every 0.2 eV from -8 eV, with each ordering's valence top or Fermi level at 0:
0.01 0.13 0.40 0.49 0.45 0.13 0.00 0.00 0.00 0.00 0.01 0.14 0.41 0.69 0.79 0.83 0.82 0.55 0.41 0.14 0.00 0.00 0.00 0.18 0.76 0.78 0.94 0.95 0.86 0.75 0.84 0.91 0.75 0.26 0.13 0.70 0.89 1.03 1.00 0.66 0.39 0.02 0.00 0.00 0.00 0.00 0.00 0.00 0.00 0.00 0.00 0.00 0.00 0.00 0.00 0.00 0.00 0.00 0.00 0.00 0.00 0.00 0.00 0.00 0.00 0.02 0.29 0.67 0.98 0.41 0.02 0.01 0.05 0.28 0.09 0.25 0.28 0.42 0.72 0.70 0.67 0.74 0.65 0.70 0.69 0.54 0.44 0.57 0.48 0.29

The mean density of states of polymorph F3 at 900 K, per eV and atom, every 0.2 eV from -8 eV, with each ordering's valence top or Fermi level at 0:
0.01 0.13 0.40 0.49 0.45 0.13 0.00 0.00 0.00 0.00 0.01 0.14 0.41 0.69 0.79 0.83 0.82 0.55 0.41 0.14 0.00 0.00 0.00 0.18 0.76 0.78 0.94 0.95 0.86 0.75 0.84 0.91 0.75 0.26 0.13 0.70 0.89 1.03 1.00 0.66 0.39 0.02 0.00 0.00 0.00 0.00 0.00 0.00 0.00 0.00 0.00 0.00 0.00 0.00 0.00 0.00 0.00 0.00 0.00 0.00 0.00 0.00 0.00 0.00 0.00 0.02 0.29 0.67 0.98 0.41 0.02 0.01 0.05 0.28 0.09 0.25 0.28 0.42 0.72 0.70 0.67 0.74 0.65 0.70 0.69 0.54 0.44 0.57 0.48 0.29

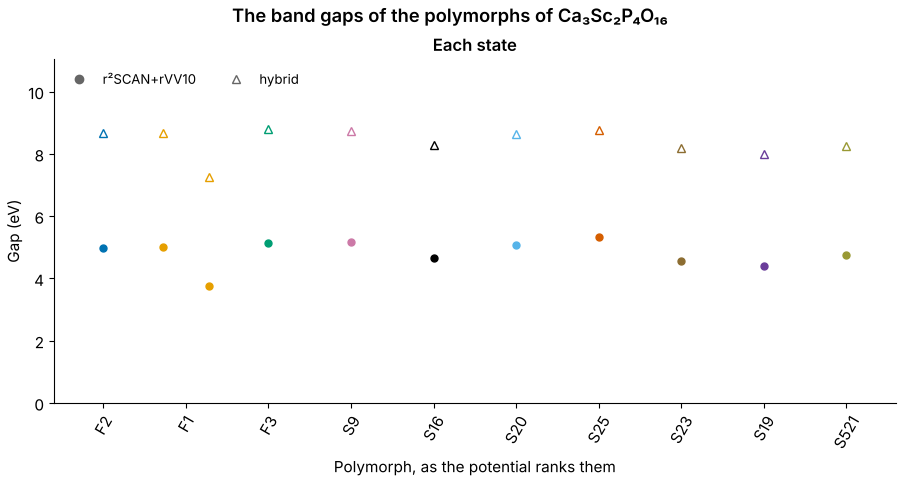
The gaps of each polymorph's states that have DFT, with the hybrid's as triangles; in r²SCAN+rVV10 F2 has 4.99 eV.

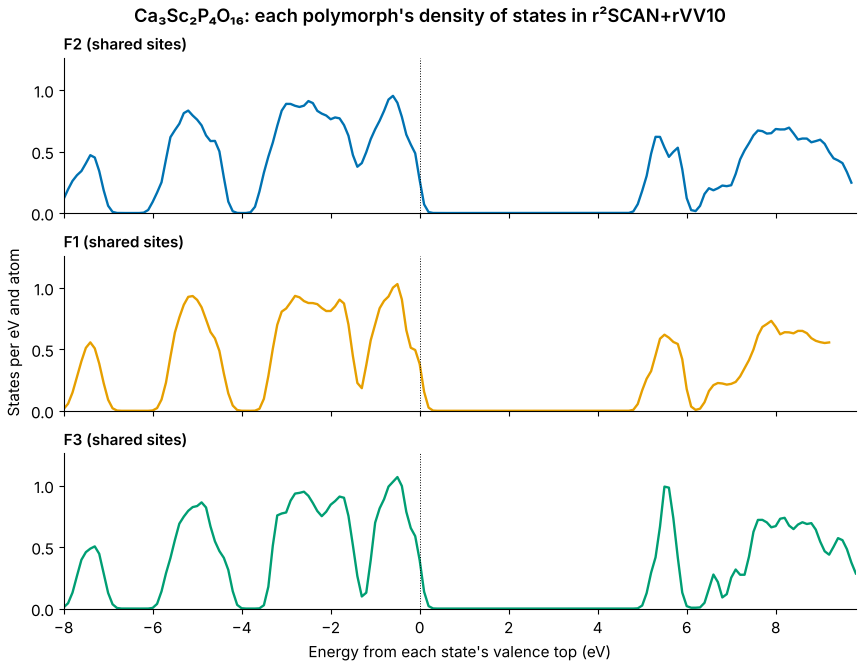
The density of states of F2, F1 and F3, the lowest 3 polymorphs in the potential at 300 K that have DFT. Each state's valence top is put at 0, and each is smeared by 0.1 eV.
